# The search for the structures of Cs7K6Rb7Tl7N9

The nominal charges in Cs7K6Rb7Tl7N9 are Cs +1, K +1, Rb +1, Tl +1 and N -3. A search relaxed 39287 starts, in cells of up to 36 atoms, and found 5337 distinct states, numbered from the lowest. These energies come from a learned interatomic potential, not from DFT, and are for static structures at zero pressure. They are in meV per atom above the lowest state. A structure is given by its space group, its conventional cell in Å and degrees, and one atom of each site, with its Wyckoff position and fractional coordinates. Wave vectors and meshes refer to the primitive cell that was calculated, which isn't always the one printed. An atom's neighbours are those within 1.2 times the distance of its nearest, with each distance scaled by the two atoms' covalent radii, and any within the sum of those radii.

## The course of the search

Of the states, 354 lie within 5 meV/atom of the lowest, 636 within 10, 1747 within 25, 3332 within 50 and 3782 within 100. After the first search, 3 more lineages each began from starts of their own, and then all were merged. Before the merger the first search ended at +0.9 meV/atom, and the others at +24.5, +13.9 and +2.9. No start reached the lowest state directly: it came from changing or reordering another, so a lower state may well exist. Within 50 meV/atom of it, starts reached 3325 states, 2582 of them only once and 107 twice. By the Chao1 estimate about 30853 more in that range were missed.

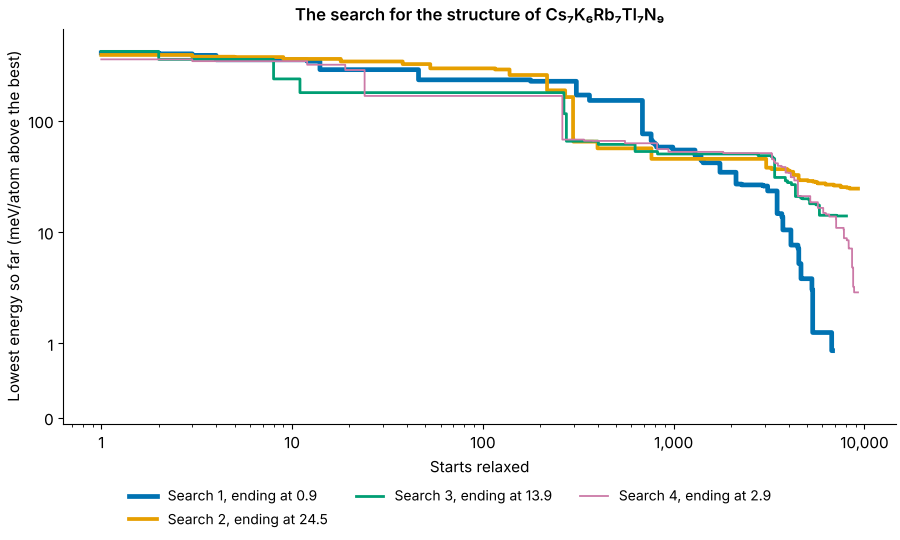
The lowest energy against the number of starts in 4 independent searches, which ended at 0.9, 24.5, 13.9 and 2.9 meV/atom above the lowest state. They were then merged, and 5,940 more starts, not shown, lowered it by 0.6 meV/atom. The energy axis is linear up to 1 meV/atom and logarithmic above.

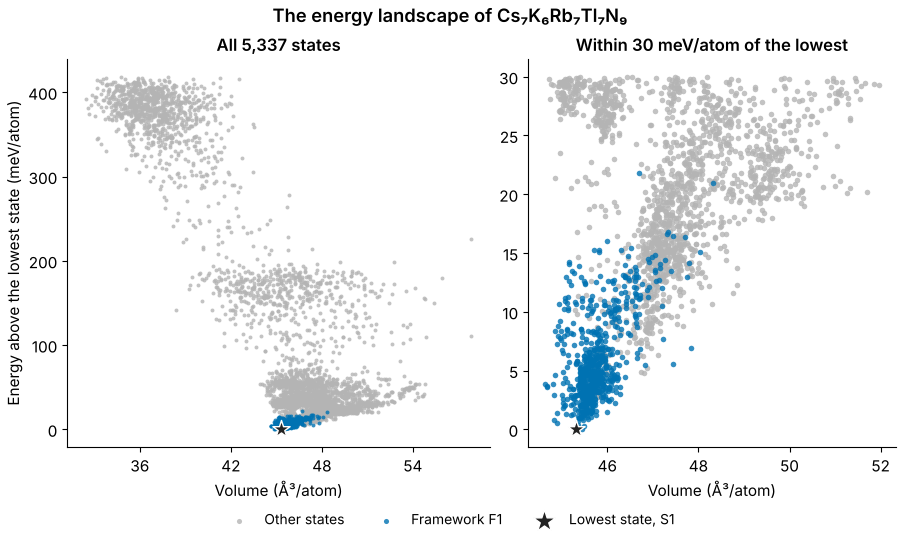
The energy and volume of the 5,337 states that the search relaxed fully, of which 2,265 lie within 30 meV/atom of the lowest. The lowest, S1, has space group P1 and 45.30 Å³/atom. Only the lower starts were followed to the end, so high states are under-counted. A framework's colour marks any state that loosely matches its geometry, in a cell of any size.

## The low-lying structures

S1, with 36 atoms in the cell that was calculated:
P1; a 8.405, b 9.217, c 23.235, α 87.2, β 88.5, γ 65.1
Cs 0.165 0.939 0.932
Cs 0.368 0.503 0.791
Cs 0.318 0.922 0.713
Cs 0.900 0.323 0.744
Cs 0.930 0.520 0.909
Cs 0.630 0.035 0.847
Cs 0.720 0.947 0.421
K 0.713 0.549 0.587
K 0.343 0.778 0.484
K 0.809 0.404 0.424
K 0.655 0.805 0.073
K 0.117 0.258 0.114
K 0.737 0.612 0.251
Rb 0.269 0.483 0.362
Rb 0.196 0.713 0.152
Rb 0.199 0.042 0.312
Rb 0.654 0.158 0.216
Rb 0.860 0.799 0.690
Rb 0.602 0.311 0.019
Rb 0.950 0.044 0.565
Tl 0.281 0.588 0.622
Tl 0.547 0.237 0.659
Tl 0.484 0.340 0.523
Tl 0.233 0.198 0.478
Tl 0.074 0.574 0.510
Tl 0.511 0.999 0.573
Tl 0.176 0.306 0.610
N 0.213 0.266 0.832
N 0.509 0.732 0.863
N 0.738 0.318 0.863
N 0.795 0.242 0.906
N 0.680 0.682 0.777
N 0.027 0.836 0.795
N 0.228 0.138 0.821
N 0.594 0.707 0.820
N 0.025 0.776 0.841
Cs has 0 to 9 N at 3.05–3.72 Å; Rb has 0 to 2 N at 2.94–3.01 Å; N–N contacts of 1.18–1.19 Å.
Volume 45.30 Å³/atom. Energy 0.0 meV/atom.
By those neighbours, the Cs polyhedra share corners, edges and faces with one another and form isolated groups and sheets; no two K share an anion; no two Rb share an anion; no two Tl share an anion. All the bonds between cations and anions together form isolated groups and sheets.

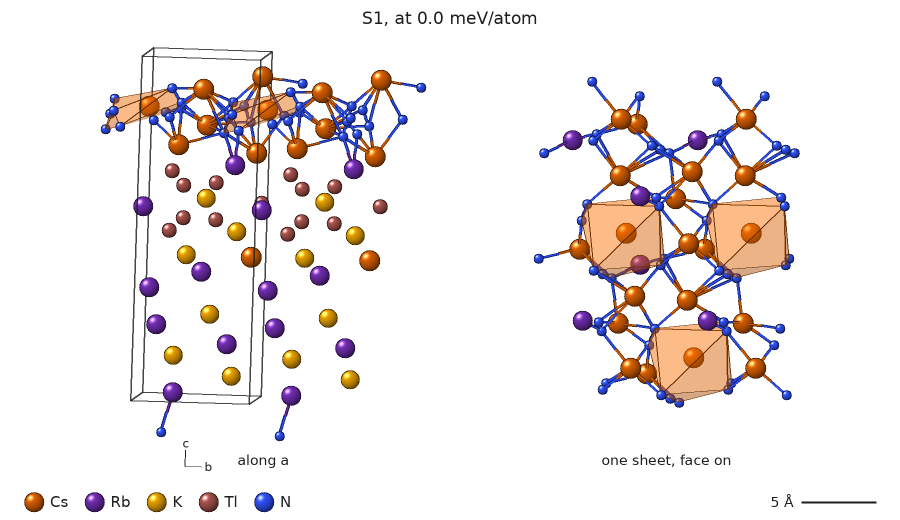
S1, at 0.0 meV/atom, seen along a (left) and as one sheet, face on (right), with its conventional cell outlined. Polyhedra are drawn round Cs where four to nine neighbours enclose it.

S2, with 36 atoms in the cell that was calculated:
P1; a 8.377, b 9.235, c 23.331, α 87.0, β 88.5, γ 65.2
Cs 0.170 0.934 0.929
Cs 0.366 0.502 0.791
Cs 0.314 0.920 0.714
Cs 0.902 0.326 0.743
Cs 0.928 0.522 0.907
Cs 0.630 0.036 0.845
Cs 0.722 0.944 0.423
K 0.712 0.550 0.590
K 0.345 0.774 0.487
K 0.810 0.402 0.427
K 0.663 0.806 0.072
K 0.738 0.614 0.254
K 0.857 0.809 0.691
Rb 0.272 0.480 0.364
Rb 0.113 0.256 0.114
Rb 0.205 0.709 0.155
Rb 0.199 0.040 0.315
Rb 0.655 0.155 0.217
Rb 0.597 0.315 0.016
Rb 0.949 0.042 0.566
Tl 0.271 0.586 0.624
Tl 0.547 0.235 0.661
Tl 0.486 0.338 0.525
Tl 0.237 0.193 0.480
Tl 0.074 0.569 0.511
Tl 0.516 0.995 0.576
Tl 0.178 0.299 0.610
N 0.211 0.266 0.832
N 0.511 0.734 0.856
N 0.740 0.318 0.862
N 0.798 0.241 0.904
N 0.689 0.686 0.773
N 0.021 0.831 0.792
N 0.227 0.138 0.821
N 0.600 0.709 0.814
N 0.025 0.777 0.839
Cs has 0 to 9 N at 3.06–3.77 Å (uncounted ones from 3.76); K has 0 or 2 N at 2.81–2.82 Å; Rb has 0 or 1 N at 3.02 Å; N–N contacts of 1.18–1.19 Å.
Volume 45.44 Å³/atom. Energy 0.0 meV/atom.
By those neighbours, the Cs polyhedra share corners, edges and faces with one another and form isolated groups and sheets; no two K share an anion; no two Rb share an anion; no two Tl share an anion. All the bonds between cations and anions together form isolated groups and sheets.

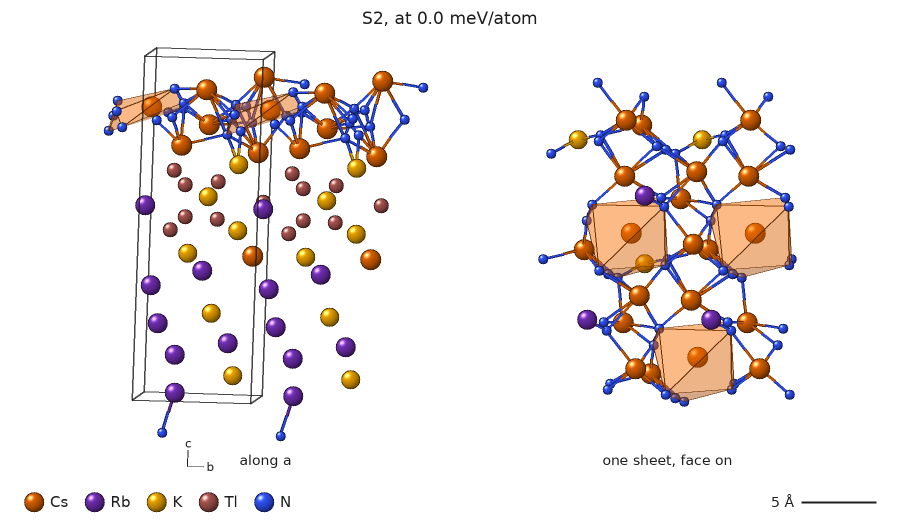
S2, at 0.0 meV/atom, seen along a (left) and as one sheet, face on (right), with its conventional cell outlined. Polyhedra are drawn round Cs where four to nine neighbours enclose it.

S3, with 36 atoms in the cell that was calculated:
P1; a 8.403, b 9.221, c 23.231, α 87.2, β 88.4, γ 65.1
Cs 0.166 0.937 0.931
Cs 0.368 0.502 0.790
Cs 0.319 0.922 0.713
Cs 0.901 0.321 0.744
Cs 0.929 0.521 0.908
Cs 0.630 0.034 0.847
Cs 0.722 0.946 0.420
K 0.714 0.548 0.587
K 0.346 0.777 0.483
K 0.811 0.403 0.424
K 0.661 0.810 0.073
K 0.729 0.615 0.252
K 0.658 0.154 0.217
Rb 0.274 0.480 0.362
Rb 0.115 0.253 0.116
Rb 0.200 0.707 0.156
Rb 0.199 0.043 0.312
Rb 0.862 0.799 0.689
Rb 0.597 0.318 0.019
Rb 0.951 0.043 0.564
Tl 0.282 0.588 0.621
Tl 0.548 0.237 0.659
Tl 0.486 0.339 0.522
Tl 0.234 0.197 0.478
Tl 0.075 0.573 0.509
Tl 0.513 0.998 0.573
Tl 0.178 0.305 0.609
N 0.214 0.266 0.831
N 0.509 0.732 0.862
N 0.738 0.317 0.863
N 0.795 0.242 0.906
N 0.682 0.681 0.777
N 0.027 0.837 0.794
N 0.229 0.137 0.821
N 0.595 0.706 0.819
N 0.025 0.777 0.840
Cs has 0 to 9 N at 3.06–3.71 Å; Rb has 0 to 2 N at 2.94–3.02 Å; N–N contacts of 1.18–1.19 Å.
Volume 45.31 Å³/atom. Energy +0.1 meV/atom.
By those neighbours, the Cs polyhedra share corners, edges and faces with one another and form isolated groups and sheets; no two K share an anion; no two Rb share an anion; no two Tl share an anion. All the bonds between cations and anions together form isolated groups and sheets.

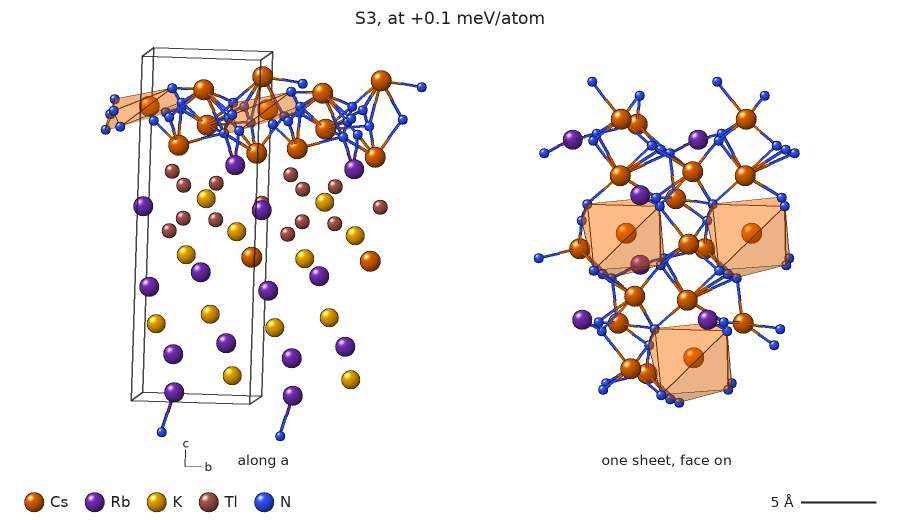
S3, at +0.1 meV/atom, seen along a (left) and as one sheet, face on (right), with its conventional cell outlined. Polyhedra are drawn round Cs where four to nine neighbours enclose it.

S4, with 36 atoms in the cell that was calculated:
P1; a 8.361, b 9.232, c 23.378, α 87.3, β 88.5, γ 65.3
Cs 0.167 0.938 0.930
Cs 0.369 0.501 0.790
Cs 0.315 0.922 0.712
Cs 0.901 0.324 0.744
Cs 0.930 0.521 0.908
Cs 0.631 0.034 0.845
Cs 0.723 0.944 0.423
K 0.712 0.548 0.587
K 0.338 0.779 0.487
K 0.808 0.403 0.426
K 0.664 0.806 0.072
K 0.739 0.614 0.254
K 0.942 0.058 0.565
Rb 0.273 0.479 0.364
Rb 0.112 0.255 0.115
Rb 0.207 0.707 0.156
Rb 0.200 0.038 0.315
Rb 0.655 0.155 0.217
Rb 0.861 0.801 0.689
Rb 0.595 0.317 0.016
Tl 0.280 0.586 0.622
Tl 0.550 0.236 0.659
Tl 0.485 0.337 0.523
Tl 0.232 0.194 0.480
Tl 0.073 0.571 0.511
Tl 0.515 0.997 0.574
Tl 0.177 0.302 0.609
N 0.213 0.265 0.831
N 0.510 0.732 0.861
N 0.739 0.317 0.862
N 0.796 0.241 0.904
N 0.679 0.682 0.776
N 0.028 0.834 0.794
N 0.229 0.137 0.820
N 0.594 0.707 0.818
N 0.026 0.775 0.839
Cs has 0 to 9 N at 3.06–3.72 Å; Rb has 0 to 2 N at 2.94–3.02 Å; N–N contacts of 1.18–1.19 Å.
Volume 45.49 Å³/atom. Energy +0.3 meV/atom.
By those neighbours, the Cs polyhedra share corners, edges and faces with one another and form isolated groups and sheets; no two K share an anion; no two Rb share an anion; no two Tl share an anion. All the bonds between cations and anions together form isolated groups and sheets.

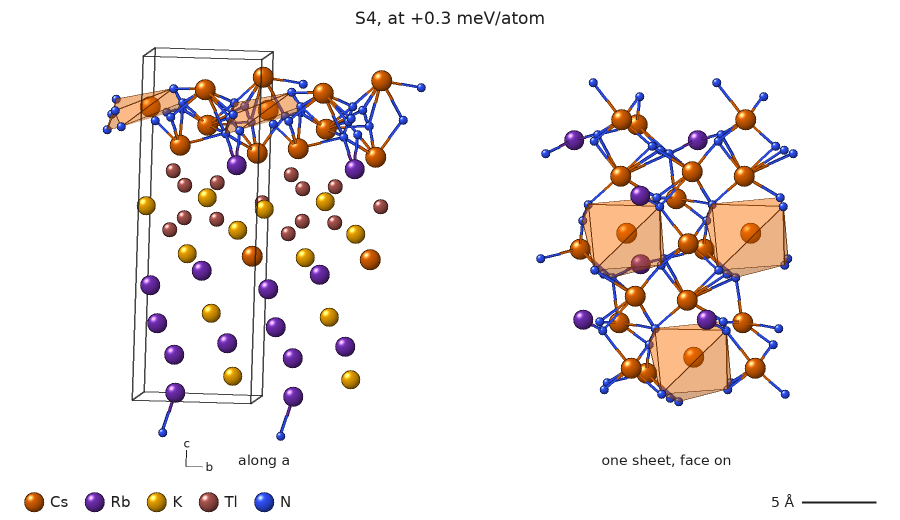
S4, at +0.3 meV/atom, seen along a (left) and as one sheet, face on (right), with its conventional cell outlined. Polyhedra are drawn round Cs where four to nine neighbours enclose it.

S5, with 36 atoms in the cell that was calculated:
P1; a 8.397, b 9.213, c 23.292, α 87.1, β 88.3, γ 65.1
Cs 0.167 0.933 0.931
Cs 0.370 0.499 0.789
Cs 0.321 0.919 0.712
Cs 0.903 0.318 0.743
Cs 0.931 0.517 0.907
Cs 0.631 0.031 0.846
Cs 0.725 0.945 0.420
K 0.716 0.546 0.586
K 0.348 0.774 0.482
K 0.812 0.402 0.424
K 0.274 0.477 0.366
K 0.667 0.807 0.072
K 0.742 0.615 0.254
Rb 0.113 0.255 0.113
Rb 0.208 0.705 0.160
Rb 0.203 0.041 0.314
Rb 0.652 0.162 0.218
Rb 0.863 0.796 0.689
Rb 0.592 0.322 0.016
Rb 0.954 0.040 0.564
Tl 0.284 0.585 0.621
Tl 0.549 0.234 0.658
Tl 0.488 0.336 0.522
Tl 0.236 0.195 0.478
Tl 0.077 0.572 0.509
Tl 0.515 0.995 0.572
Tl 0.179 0.302 0.608
N 0.215 0.262 0.830
N 0.511 0.728 0.861
N 0.739 0.314 0.862
N 0.797 0.238 0.904
N 0.682 0.677 0.776
N 0.029 0.833 0.793
N 0.230 0.133 0.820
N 0.596 0.702 0.819
N 0.027 0.773 0.839
Cs has 0 to 9 N at 3.05–3.72 Å; Rb has 0 to 2 N at 2.94–3.03 Å; N–N contacts of 1.18–1.19 Å.
Volume 45.36 Å³/atom. Energy +0.4 meV/atom.
By those neighbours, the Cs polyhedra share corners, edges and faces with one another and form isolated groups and sheets; no two K share an anion; no two Rb share an anion; no two Tl share an anion. All the bonds between cations and anions together form isolated groups and sheets.

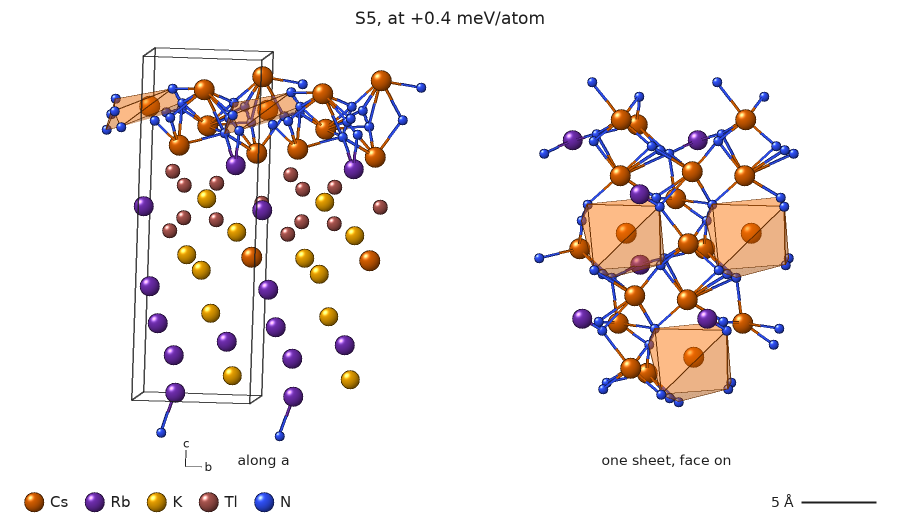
S5, at +0.4 meV/atom, seen along a (left) and as one sheet, face on (right), with its conventional cell outlined. Polyhedra are drawn round Cs where four to nine neighbours enclose it.

S6, with 36 atoms in the cell that was calculated:
P1; a 8.659, b 9.193, c 22.717, α 85.4, β 88.3, γ 63.7
Cs 0.136 0.951 0.926
Cs 0.368 0.484 0.787
Cs 0.339 0.907 0.711
Cs 0.876 0.754 0.700
Cs 0.900 0.275 0.755
Cs 0.975 0.514 0.906
Cs 0.615 0.000 0.860
K 0.720 0.536 0.584
K 0.340 0.784 0.479
K 0.805 0.405 0.420
K 0.266 0.489 0.364
K 0.664 0.868 0.066
K 0.206 0.754 0.149
Rb 0.119 0.298 0.108
Rb 0.200 0.057 0.310
Rb 0.751 0.666 0.249
Rb 0.647 0.221 0.210
Rb 0.557 0.423 0.994
Rb 0.953 0.033 0.567
Rb 0.712 0.954 0.422
Tl 0.292 0.584 0.619
Tl 0.555 0.222 0.658
Tl 0.479 0.339 0.518
Tl 0.224 0.205 0.478
Tl 0.070 0.585 0.508
Tl 0.518 0.992 0.571
Tl 0.182 0.305 0.612
N 0.228 0.248 0.830
N 0.496 0.685 0.884
N 0.684 0.288 0.872
N 0.806 0.289 0.892
N 0.662 0.650 0.797
N 0.029 0.893 0.797
N 0.251 0.119 0.817
N 0.579 0.667 0.840
N 0.017 0.787 0.827
Cs has 3 to 8 N at 2.99–3.71 Å (uncounted ones from 3.62); Rb has 0 or 3 N at 3.06–3.21 Å; N–N contacts of 1.17–1.19 Å.
Volume 44.89 Å³/atom. Energy +0.6 meV/atom.
By those neighbours, the Cs polyhedra share corners, edges and faces with one another and form sheets; no two K share an anion; no two Rb share an anion; no two Tl share an anion. All the bonds between cations and anions together form isolated groups and sheets.

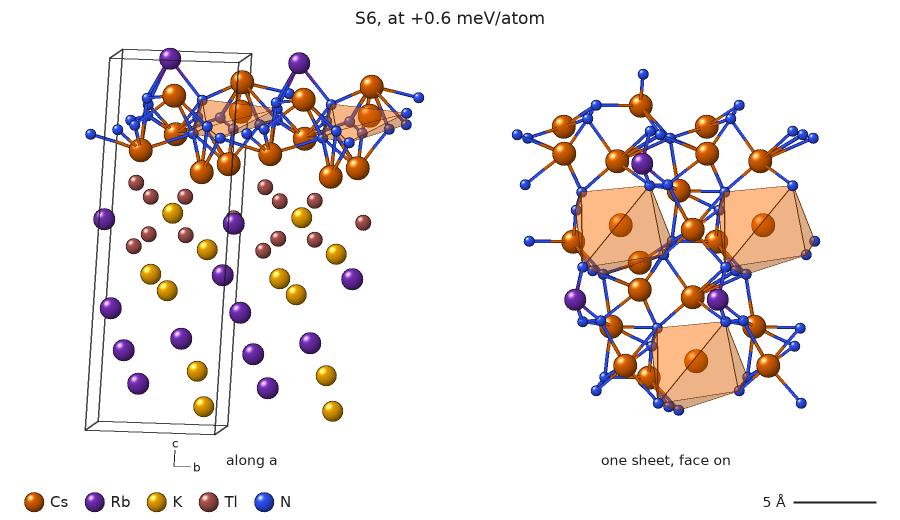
S6, at +0.6 meV/atom, seen along a (left) and as one sheet, face on (right), with its conventional cell outlined. Polyhedra are drawn round Cs where four to nine neighbours enclose it.

S7, with 36 atoms in the cell that was calculated:
P1; a 8.388, b 9.227, c 23.261, α 87.3, β 88.5, γ 65.2
Cs 0.166 0.935 0.931
Cs 0.370 0.499 0.790
Cs 0.320 0.918 0.712
Cs 0.902 0.318 0.744
Cs 0.932 0.518 0.907
Cs 0.631 0.032 0.847
Cs 0.724 0.943 0.420
K 0.714 0.545 0.586
K 0.347 0.772 0.482
K 0.812 0.399 0.425
K 0.280 0.469 0.366
K 0.667 0.816 0.070
K 0.648 0.163 0.217
Rb 0.119 0.252 0.114
Rb 0.205 0.710 0.156
Rb 0.196 0.041 0.313
Rb 0.740 0.616 0.253
Rb 0.862 0.796 0.689
Rb 0.596 0.325 0.018
Rb 0.953 0.038 0.564
Tl 0.283 0.583 0.621
Tl 0.549 0.233 0.659
Tl 0.488 0.334 0.522
Tl 0.236 0.192 0.478
Tl 0.077 0.569 0.509
Tl 0.514 0.994 0.573
Tl 0.178 0.301 0.608
N 0.215 0.262 0.831
N 0.510 0.729 0.862
N 0.739 0.315 0.862
N 0.797 0.240 0.905
N 0.682 0.678 0.777
N 0.029 0.833 0.794
N 0.230 0.134 0.821
N 0.596 0.703 0.819
N 0.027 0.773 0.839
Cs has 0 to 9 N at 3.06–3.72 Å; Rb has 0 to 2 N at 2.93–3.03 Å; N–N contacts of 1.18–1.19 Å.
Volume 45.35 Å³/atom. Energy +0.7 meV/atom.
By those neighbours, the Cs polyhedra share corners, edges and faces with one another and form isolated groups and sheets; no two K share an anion; no two Rb share an anion; no two Tl share an anion. All the bonds between cations and anions together form isolated groups and sheets.

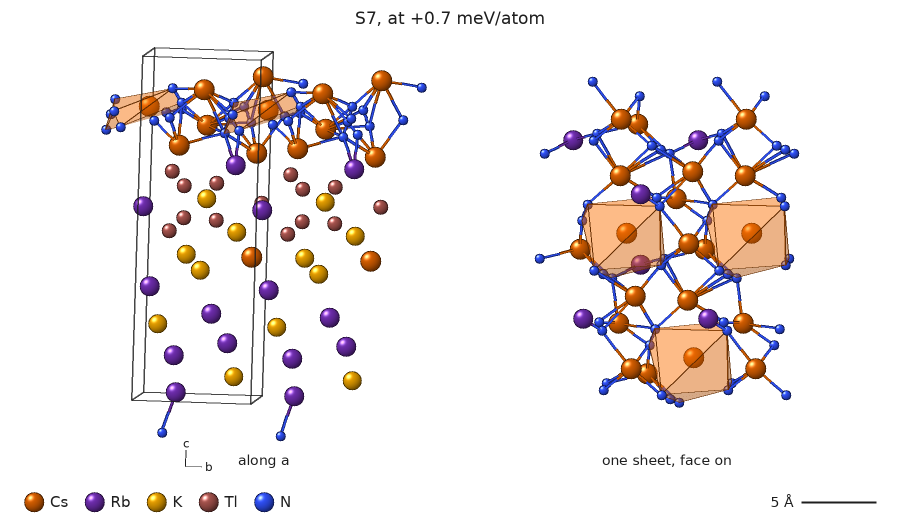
S7, at +0.7 meV/atom, seen along a (left) and as one sheet, face on (right), with its conventional cell outlined. Polyhedra are drawn round Cs where four to nine neighbours enclose it.

S8, with 36 atoms in the cell that was calculated:
P1; a 8.598, b 9.176, c 22.890, α 85.0, β 87.8, γ 63.8
Cs 0.152 0.952 0.932
Cs 0.358 0.506 0.788
Cs 0.323 0.919 0.711
Cs 0.889 0.295 0.752
Cs 0.560 0.409 0.998
Cs 0.972 0.517 0.910
Cs 0.619 0.017 0.845
K 0.704 0.551 0.585
K 0.328 0.801 0.481
K 0.792 0.426 0.421
K 0.646 0.868 0.066
K 0.100 0.307 0.112
K 0.719 0.664 0.249
Rb 0.247 0.517 0.360
Rb 0.183 0.761 0.152
Rb 0.185 0.080 0.310
Rb 0.640 0.209 0.212
Rb 0.856 0.782 0.692
Rb 0.938 0.053 0.565
Rb 0.698 0.970 0.422
Tl 0.273 0.599 0.620
Tl 0.540 0.238 0.659
Tl 0.466 0.356 0.520
Tl 0.213 0.223 0.478
Tl 0.056 0.600 0.510
Tl 0.505 0.007 0.571
Tl 0.168 0.317 0.612
N 0.220 0.257 0.826
N 0.518 0.695 0.878
N 0.683 0.302 0.869
N 0.814 0.286 0.889
N 0.672 0.667 0.788
N 0.017 0.858 0.792
N 0.235 0.126 0.820
N 0.595 0.680 0.833
N 0.025 0.792 0.839
Cs has 3 to 8 N at 2.99–3.75 Å (uncounted ones from 3.75); Rb has 0 or 2 N at 3.00–3.05 Å; N–N contacts of 1.17–1.19 Å.
Volume 44.84 Å³/atom. Energy +0.8 meV/atom.
By those neighbours, the Cs polyhedra share corners, edges and faces with one another and form sheets; no two K share an anion; no two Rb share an anion; no two Tl share an anion. All the bonds between cations and anions together form isolated groups and sheets.

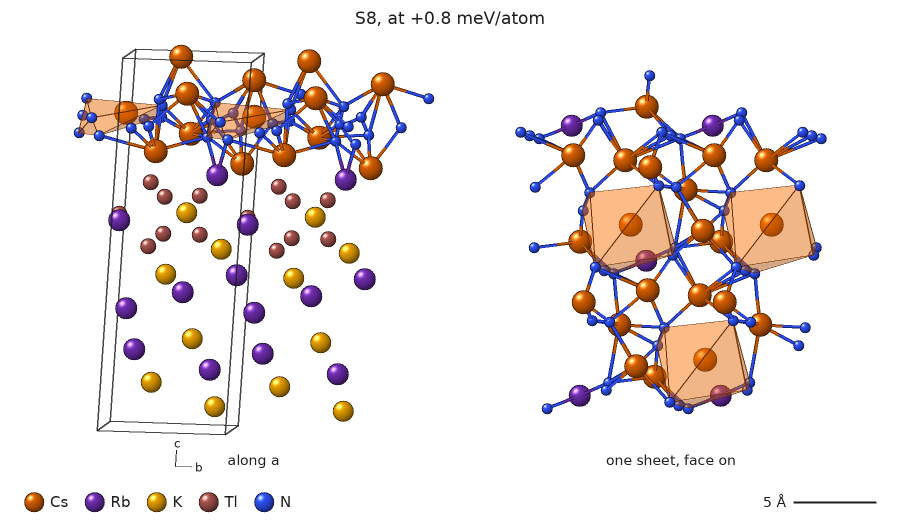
S8, at +0.8 meV/atom, seen along a (left) and as one sheet, face on (right), with its conventional cell outlined. Polyhedra are drawn round Cs where four to nine neighbours enclose it.

S9, with 36 atoms in the cell that was calculated:
P1; a 8.350, b 9.233, c 23.396, α 87.1, β 88.3, γ 65.3
Cs 0.164 0.938 0.929
Cs 0.370 0.501 0.789
Cs 0.315 0.922 0.711
Cs 0.901 0.325 0.742
Cs 0.931 0.518 0.906
Cs 0.631 0.034 0.844
Cs 0.726 0.945 0.421
K 0.714 0.549 0.586
K 0.341 0.779 0.485
K 0.812 0.403 0.426
K 0.736 0.614 0.256
K 0.657 0.155 0.218
K 0.944 0.056 0.564
Rb 0.279 0.477 0.363
Rb 0.670 0.806 0.073
Rb 0.111 0.247 0.117
Rb 0.211 0.696 0.162
Rb 0.201 0.043 0.314
Rb 0.861 0.801 0.688
Rb 0.586 0.324 0.016
Tl 0.281 0.586 0.621
Tl 0.550 0.236 0.658
Tl 0.488 0.338 0.522
Tl 0.236 0.194 0.479
Tl 0.075 0.571 0.510
Tl 0.518 0.997 0.572
Tl 0.178 0.302 0.608
N 0.215 0.264 0.829
N 0.512 0.731 0.861
N 0.739 0.316 0.861
N 0.793 0.242 0.904
N 0.677 0.682 0.775
N 0.029 0.832 0.793
N 0.229 0.136 0.819
N 0.594 0.706 0.818
N 0.027 0.774 0.838
Cs has 0 to 9 N at 3.06–3.72 Å; Rb has 0 to 2 N at 2.95–3.05 Å; N–N contacts of 1.18–1.19 Å.
Volume 45.48 Å³/atom. Energy +0.8 meV/atom.
By those neighbours, the Cs polyhedra share corners, edges and faces with one another and form isolated groups and sheets; no two K share an anion; no two Rb share an anion; no two Tl share an anion. All the bonds between cations and anions together form isolated groups and sheets.

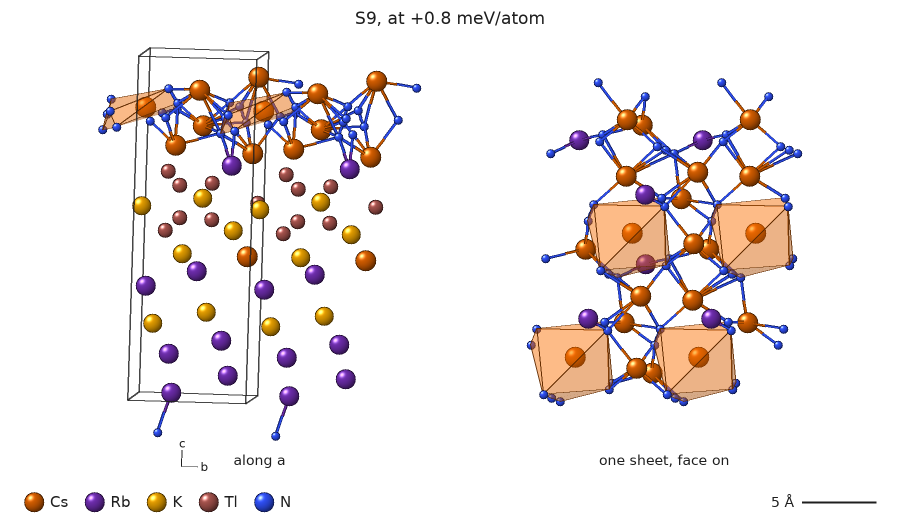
S9, at +0.8 meV/atom, seen along a (left) and as one sheet, face on (right), with its conventional cell outlined. Polyhedra are drawn round Cs where four to nine neighbours enclose it.

S10, with 36 atoms in the cell that was calculated:
P1; a 8.347, b 9.235, c 23.447, α 87.4, β 88.6, γ 65.4
Cs 0.166 0.936 0.929
Cs 0.369 0.499 0.789
Cs 0.315 0.919 0.712
Cs 0.901 0.323 0.743
Cs 0.930 0.519 0.907
Cs 0.631 0.032 0.845
Cs 0.725 0.940 0.424
K 0.712 0.545 0.588
K 0.339 0.773 0.486
K 0.809 0.398 0.427
K 0.278 0.466 0.370
K 0.670 0.807 0.069
K 0.944 0.053 0.566
Rb 0.115 0.249 0.112
Rb 0.211 0.708 0.155
Rb 0.197 0.032 0.316
Rb 0.751 0.611 0.254
Rb 0.643 0.162 0.218
Rb 0.861 0.799 0.689
Rb 0.593 0.319 0.015
Tl 0.280 0.582 0.622
Tl 0.549 0.233 0.659
Tl 0.486 0.333 0.523
Tl 0.234 0.188 0.480
Tl 0.074 0.566 0.511
Tl 0.516 0.993 0.574
Tl 0.177 0.298 0.609
N 0.214 0.263 0.830
N 0.510 0.731 0.860
N 0.739 0.315 0.861
N 0.796 0.240 0.903
N 0.679 0.680 0.775
N 0.029 0.831 0.793
N 0.228 0.135 0.820
N 0.594 0.705 0.818
N 0.027 0.773 0.839
Cs has 0 to 9 N at 3.06–3.72 Å; Rb has 0 to 2 N at 2.94–3.03 Å; N–N contacts of 1.18–1.19 Å.
Volume 45.59 Å³/atom. Energy +0.9 meV/atom.
By those neighbours, the Cs polyhedra share corners, edges and faces with one another and form isolated groups and sheets; no two K share an anion; no two Rb share an anion; no two Tl share an anion. All the bonds between cations and anions together form isolated groups and sheets.

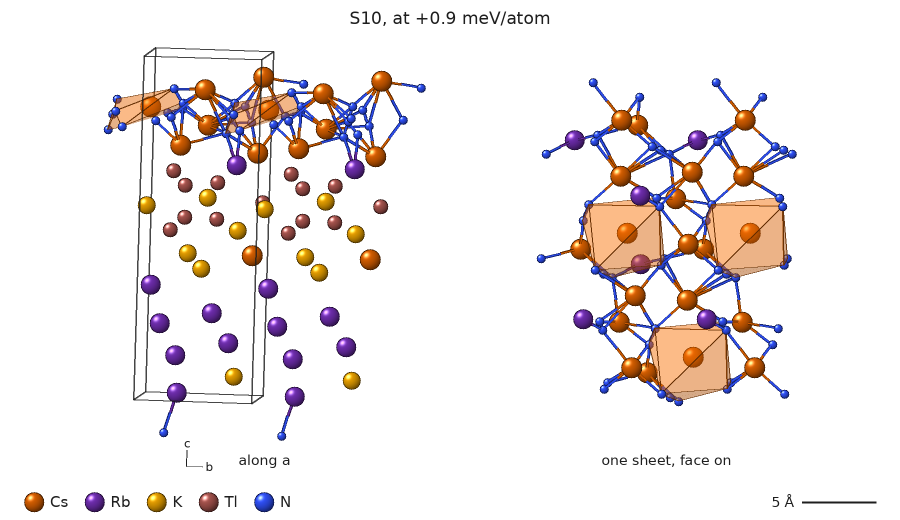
S10, at +0.9 meV/atom, seen along a (left) and as one sheet, face on (right), with its conventional cell outlined. Polyhedra are drawn round Cs where four to nine neighbours enclose it.

S11, with 36 atoms in the cell that was calculated:
P1; a 8.410, b 9.271, c 23.118, α 87.2, β 88.4, γ 65.3
Cs 0.165 0.925 0.930
Cs 0.359 0.494 0.792
Cs 0.309 0.912 0.714
Cs 0.900 0.314 0.745
Cs 0.920 0.514 0.909
Cs 0.623 0.028 0.847
Cs 0.720 0.931 0.421
K 0.343 0.762 0.486
K 0.809 0.389 0.427
K 0.653 0.797 0.074
K 0.725 0.599 0.254
K 0.656 0.138 0.218
K 0.851 0.808 0.692
Rb 0.706 0.544 0.595
Rb 0.273 0.464 0.362
Rb 0.112 0.240 0.117
Rb 0.194 0.694 0.156
Rb 0.196 0.029 0.313
Rb 0.595 0.303 0.020
Rb 0.944 0.032 0.564
Tl 0.259 0.576 0.625
Tl 0.540 0.228 0.661
Tl 0.482 0.328 0.524
Tl 0.237 0.181 0.478
Tl 0.073 0.555 0.509
Tl 0.514 0.987 0.575
Tl 0.177 0.286 0.609
N 0.207 0.257 0.833
N 0.507 0.727 0.854
N 0.733 0.309 0.863
N 0.792 0.233 0.906
N 0.686 0.674 0.770
N 0.015 0.824 0.794
N 0.223 0.129 0.823
N 0.596 0.700 0.813
N 0.016 0.769 0.841
Cs has 0 to 9 N at 3.05–3.74 Å (uncounted ones from 3.77); K has 0 or 2 N at 2.80 Å; Rb has 0 or 1 N at 3.03–4.26 Å (uncounted ones from 3.79); N–N contacts of 1.18–1.19 Å.
Volume 45.44 Å³/atom. Energy +0.9 meV/atom.

S12, with 36 atoms in the cell that was calculated:
P1; a 8.404, b 9.239, c 23.221, α 87.3, β 88.6, γ 65.1
Cs 0.165 0.926 0.930
Cs 0.361 0.493 0.792
Cs 0.313 0.909 0.714
Cs 0.897 0.314 0.744
Cs 0.922 0.514 0.908
Cs 0.624 0.028 0.846
Cs 0.720 0.930 0.422
K 0.710 0.538 0.590
K 0.339 0.763 0.487
K 0.658 0.798 0.072
K 0.730 0.602 0.248
K 0.659 0.139 0.218
K 0.856 0.796 0.691
Rb 0.801 0.390 0.422
Rb 0.267 0.467 0.362
Rb 0.116 0.237 0.117
Rb 0.200 0.692 0.155
Rb 0.206 0.021 0.313
Rb 0.598 0.303 0.020
Rb 0.946 0.032 0.566
Tl 0.270 0.574 0.625
Tl 0.543 0.223 0.663
Tl 0.483 0.325 0.526
Tl 0.238 0.180 0.479
Tl 0.073 0.555 0.511
Tl 0.515 0.982 0.576
Tl 0.176 0.287 0.610
N 0.206 0.258 0.832
N 0.505 0.726 0.856
N 0.734 0.309 0.863
N 0.791 0.233 0.906
N 0.689 0.674 0.773
N 0.017 0.823 0.793
N 0.222 0.129 0.822
N 0.597 0.700 0.815
N 0.019 0.769 0.840
Cs has 0 to 9 N at 3.06–3.75 Å (uncounted ones from 3.79); K has 0 or 2 N at 2.80–2.82 Å; Rb has 0 or 1 N at 3.02 Å; N–N contacts of 1.18–1.19 Å.
Volume 45.38 Å³/atom. Energy +1.0 meV/atom.

S117, with 36 atoms in the cell that was calculated:
P1; a 8.611, b 8.845, c 21.874, α 94.2, β 96.5, γ 92.4
Cs 0.051 0.243 0.246
Cs 0.752 0.807 0.954
Cs 0.769 0.403 0.105
Cs 0.492 0.039 0.132
Cs 0.044 0.809 0.139
Cs 0.543 0.632 0.233
Cs 0.539 0.054 0.360
K 0.453 0.692 0.764
K 0.247 0.883 0.939
K 0.363 0.199 0.775
K 0.276 0.511 0.421
K 0.092 0.689 0.601
K 0.716 0.296 0.921
Rb 0.878 0.019 0.750
Rb 0.104 0.180 0.565
Rb 0.616 0.389 0.610
Rb 0.580 0.874 0.556
Rb 0.792 0.461 0.412
Rb 0.032 0.908 0.375
Rb 0.986 0.528 0.795
Tl 0.428 0.625 0.043
Tl 0.102 0.224 0.891
Tl 0.046 0.159 0.029
Tl 0.377 0.274 0.998
Tl 0.362 0.511 0.900
Tl 0.082 0.508 0.986
Tl 0.240 0.409 0.117
N 0.226 0.948 0.270
N 0.788 0.970 0.275
N 0.908 0.591 0.229
N 0.328 0.912 0.242
N 0.023 0.575 0.331
N 0.965 0.585 0.280
N 0.775 0.970 0.222
N 0.681 0.285 0.231
N 0.693 0.291 0.284
Cs has 0 to 8 N at 3.06–3.71 Å; K has 0 or 1 N at 2.87 Å; Rb has 0 to 4 N at 2.95–3.40 Å; N–N contacts of 1.16–1.19 Å.
Volume 45.79 Å³/atom. Energy +2.8 meV/atom.
By those neighbours, the Cs polyhedra share corners, edges and faces with one another and form isolated groups and sheets; no two K share an anion; the Rb polyhedra share corners with one another and form isolated groups; no two Tl share an anion. All the bonds between cations and anions together form isolated groups and sheets.

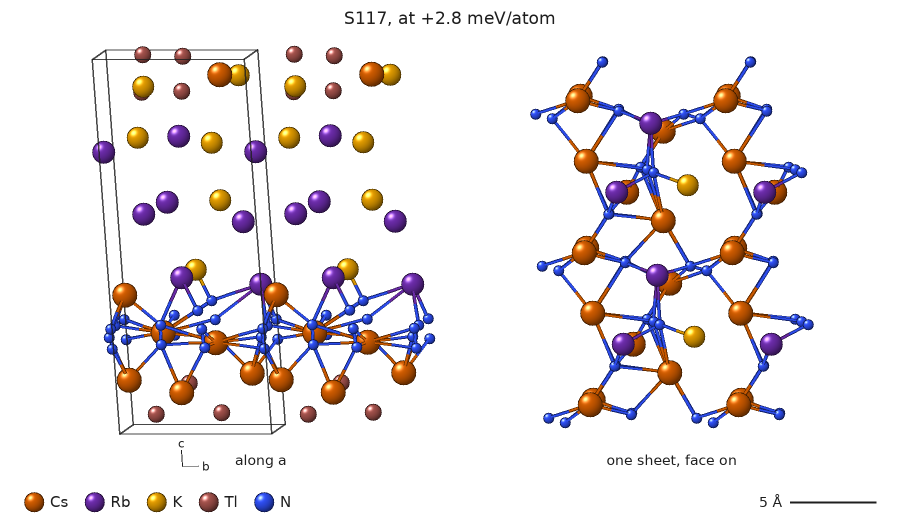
S117, at +2.8 meV/atom, seen along a (left) and as one sheet, face on (right), with its conventional cell outlined.

S143, with 36 atoms in the cell that was calculated:
P1; a 8.421, b 9.236, c 23.322, α 86.8, β 87.7, γ 65.6
Cs 0.277 0.825 0.920
Cs 0.327 0.505 0.781
Cs 0.320 0.921 0.712
Cs 0.899 0.254 0.756
Cs 0.921 0.522 0.906
Cs 0.617 0.062 0.861
Cs 0.715 0.947 0.424
K 0.698 0.543 0.611
K 0.337 0.774 0.491
K 0.797 0.414 0.435
K 0.269 0.477 0.374
K 0.690 0.824 0.070
K 0.927 0.064 0.564
Rb 0.104 0.239 0.106
Rb 0.211 0.710 0.165
Rb 0.184 0.045 0.320
Rb 0.748 0.606 0.256
Rb 0.629 0.164 0.221
Rb 0.855 0.808 0.686
Rb 0.553 0.367 0.022
Tl 0.264 0.584 0.621
Tl 0.533 0.232 0.659
Tl 0.469 0.340 0.524
Tl 0.222 0.194 0.481
Tl 0.052 0.573 0.515
Tl 0.506 0.997 0.573
Tl 0.162 0.298 0.613
N 0.206 0.251 0.833
N 0.588 0.758 0.824
N 0.562 0.468 0.896
N 0.659 0.388 0.862
N 0.679 0.612 0.740
N 0.996 0.863 0.794
N 0.229 0.117 0.835
N 0.636 0.683 0.783
N 0.002 0.791 0.838
Cs has 0 to 7 N at 3.06–3.76 Å (uncounted ones from 3.72); K has 0 or 1 N at 3.11 Å; Rb has 0 to 3 N at 2.98–3.31 Å; N–N contacts of 1.17–1.18 Å.
Volume 45.80 Å³/atom. Energy +3.0 meV/atom.
By those neighbours, the Cs polyhedra share corners, edges and faces with one another and form isolated groups and sheets; no two K share an anion; no two Rb share an anion; no two Tl share an anion. All the bonds between cations and anions together form isolated groups and sheets.

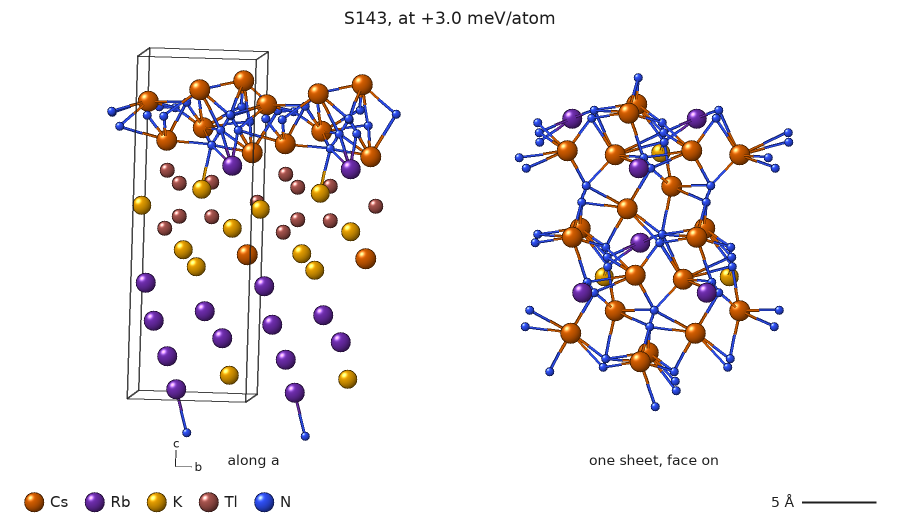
S143, at +3.0 meV/atom, seen along a (left) and as one sheet, face on (right), with its conventional cell outlined.

S300, with 36 atoms in the cell that was calculated:
P1; a 8.516, b 9.260, c 22.983, α 86.7, β 88.1, γ 65.9
Cs 0.209 0.866 0.927
Cs 0.332 0.904 0.710
Cs 0.876 0.782 0.700
Cs 0.925 0.242 0.758
Cs 0.908 0.510 0.901
Cs 0.606 0.034 0.867
Cs 0.725 0.932 0.421
K 0.347 0.761 0.491
K 0.813 0.394 0.434
K 0.678 0.810 0.070
K 0.654 0.143 0.216
K 0.582 0.337 0.029
K 0.939 0.041 0.566
Rb 0.715 0.530 0.610
Rb 0.283 0.463 0.366
Rb 0.118 0.238 0.109
Rb 0.207 0.700 0.156
Rb 0.193 0.034 0.315
Rb 0.738 0.598 0.253
Rb 0.371 0.474 0.781
Tl 0.277 0.565 0.623
Tl 0.550 0.214 0.661
Tl 0.483 0.325 0.524
Tl 0.237 0.178 0.481
Tl 0.072 0.556 0.513
Tl 0.523 0.983 0.573
Tl 0.182 0.279 0.612
N 0.235 0.265 0.836
N 0.535 0.734 0.836
N 0.686 0.335 0.862
N 0.648 0.335 0.911
N 0.672 0.594 0.753
N 0.046 0.872 0.803
N 0.206 0.163 0.861
N 0.606 0.663 0.795
N 0.023 0.767 0.827
Cs has 0 to 7 N at 3.02–3.57 Å; K has 0 or 1 N at 2.74 Å; Rb has 0 to 5 N at 2.85–3.36 Å; N–N contacts of 1.17–1.18 Å.
Volume 45.87 Å³/atom. Energy +4.5 meV/atom.
By those neighbours, the Cs polyhedra share corners, edges and faces with one another and form isolated groups and sheets; no two K share an anion; the Rb polyhedra share corners with one another and form isolated groups; no two Tl share an anion. All the bonds between cations and anions together form isolated groups and sheets.

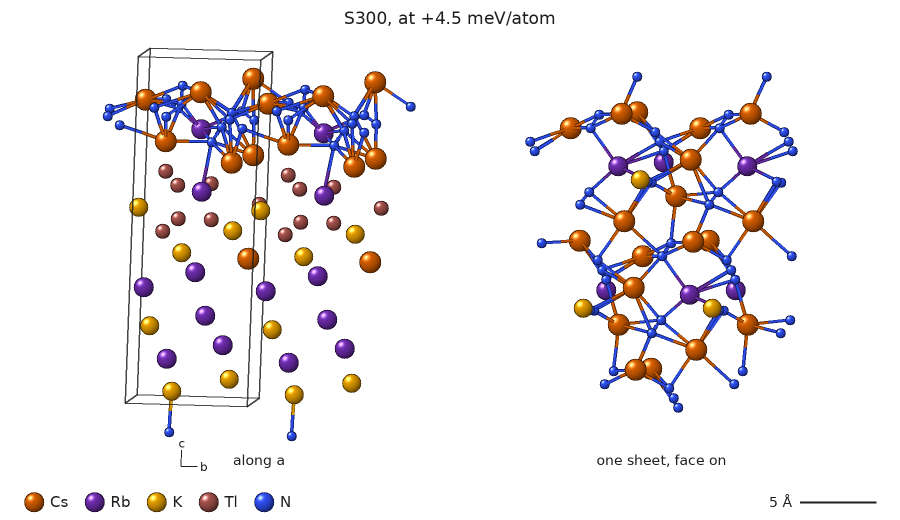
S300, at +4.5 meV/atom, seen along a (left) and as one sheet, face on (right), with its conventional cell outlined.

S335, with 36 atoms in the cell that was calculated:
P1; a 8.726, b 8.796, c 22.074, α 86.0, β 85.7, γ 89.7
Cs 0.917 0.695 0.248
Cs 0.240 0.168 0.954
Cs 0.220 0.573 0.100
Cs 0.518 0.952 0.128
Cs 0.943 0.179 0.129
Cs 0.499 0.392 0.229
Cs 0.503 0.957 0.357
K 0.487 0.285 0.767
K 0.739 0.105 0.932
K 0.072 0.945 0.753
K 0.599 0.783 0.769
K 0.654 0.443 0.438
K 0.255 0.683 0.915
Rb 0.834 0.834 0.552
Rb 0.851 0.312 0.611
Rb 0.324 0.605 0.612
Rb 0.343 0.107 0.563
Rb 0.161 0.515 0.408
Rb 0.022 0.063 0.353
Rb 0.974 0.439 0.796
Tl 0.567 0.367 0.037
Tl 0.863 0.755 0.884
Tl 0.939 0.824 0.019
Tl 0.603 0.720 0.991
Tl 0.611 0.476 0.895
Tl 0.901 0.474 0.979
Tl 0.762 0.582 0.105
N 0.797 0.028 0.260
N 0.285 0.093 0.251
N 0.314 0.719 0.219
N 0.691 0.081 0.236
N 0.119 0.377 0.279
N 0.097 0.377 0.228
N 0.233 0.113 0.206
N 0.214 0.780 0.317
N 0.266 0.750 0.268
Cs has 0 to 6 N at 3.13–3.56 Å; Rb has 0 to 4 N at 2.97–3.22 Å; N–N contacts of 1.13–1.18 Å.
Volume 46.81 Å³/atom. Energy +4.8 meV/atom.
By those neighbours, the Cs polyhedra share corners, edges and faces with one another and form isolated groups and sheets; no two K share an anion; the Rb polyhedra share corners with one another and form isolated groups and chains; no two Tl share an anion. All the bonds between cations and anions together form isolated groups and sheets.

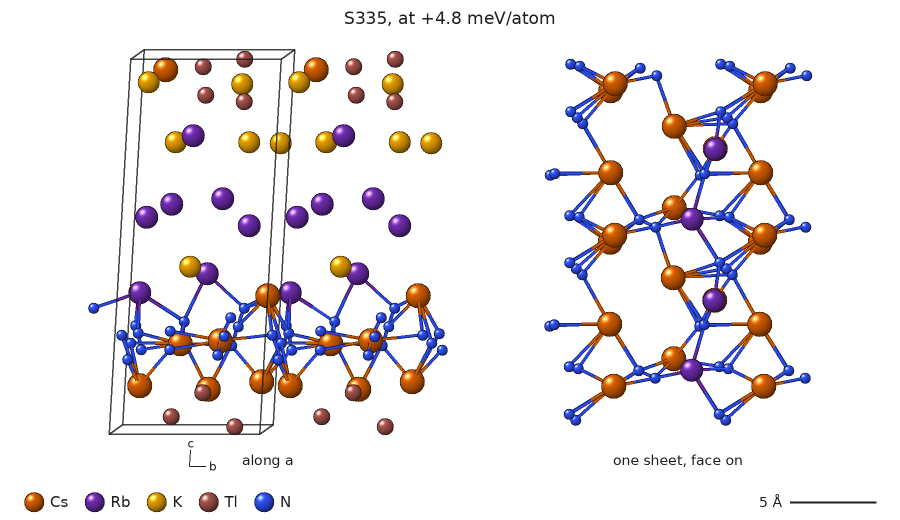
S335, at +4.8 meV/atom, seen along a (left) and as one sheet, face on (right), with its conventional cell outlined.

S459, with 36 atoms in the cell that was calculated:
P1; a 8.719, b 8.778, c 22.579, α 99.8, β 94.8, γ 90.7
Cs 0.898 0.118 0.773
Cs 0.274 0.957 0.052
Cs 0.226 0.345 0.904
Cs 0.504 0.931 0.880
Cs 0.927 0.702 0.874
Cs 0.471 0.423 0.763
Cs 0.473 0.800 0.649
K 0.525 0.785 0.247
K 0.786 0.905 0.072
K 0.128 0.167 0.239
K 0.617 0.272 0.201
K 0.613 0.259 0.564
K 0.278 0.478 0.087
Rb 0.771 0.210 0.382
Rb 0.265 0.964 0.413
Rb 0.768 0.742 0.458
Rb 0.263 0.482 0.439
Rb 0.106 0.197 0.602
Rb 0.992 0.687 0.655
Rb 0.997 0.644 0.237
Tl 0.552 0.599 0.984
Tl 0.930 0.287 0.108
Tl 0.917 0.138 0.968
Tl 0.606 0.259 0.024
Tl 0.680 0.564 0.118
Tl 0.899 0.507 0.014
Tl 0.698 0.337 0.900
N 0.768 0.777 0.746
N 0.263 0.716 0.754
N 0.293 0.107 0.788
N 0.663 0.738 0.770
N 0.089 0.414 0.728
N 0.077 0.444 0.779
N 0.220 0.720 0.800
N 0.180 0.992 0.692
N 0.238 0.049 0.740
Cs has 0 to 7 N at 3.13–3.77 Å; Rb has 0 to 4 N at 2.96–3.21 Å; N–N contacts of 1.13–1.18 Å.
Volume 47.12 Å³/atom. Energy +6.3 meV/atom.
By those neighbours, the Cs polyhedra share corners, edges and faces with one another and form isolated groups and sheets; no two K share an anion; the Rb polyhedra share corners with one another and form isolated groups and chains; no two Tl share an anion. All the bonds between cations and anions together form isolated groups and sheets.

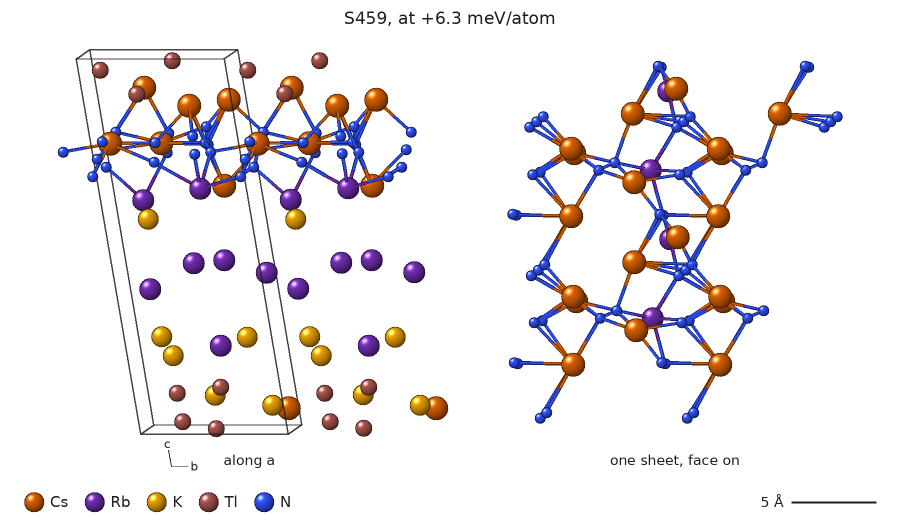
S459, at +6.3 meV/atom, seen along a (left) and as one sheet, face on (right), with its conventional cell outlined.

S484, with 36 atoms in the cell that was calculated:
P1; a 8.684, b 8.795, c 21.902, α 95.1, β 93.6, γ 94.2
Cs 0.096 0.294 0.233
Cs 0.730 0.977 0.940
Cs 0.770 0.369 0.103
Cs 0.434 0.020 0.111
Cs 0.997 0.811 0.128
Cs 0.556 0.715 0.227
Cs 0.443 0.036 0.369
K 0.523 0.716 0.757
K 0.230 0.904 0.926
K 0.932 0.060 0.751
K 0.419 0.218 0.785
K 0.373 0.541 0.431
K 0.771 0.470 0.921
Rb 0.167 0.202 0.562
Rb 0.148 0.720 0.593
Rb 0.674 0.395 0.605
Rb 0.666 0.895 0.560
Rb 0.847 0.380 0.392
Rb 0.963 0.853 0.360
Rb 0.044 0.550 0.776
Tl 0.511 0.647 0.026
Tl 0.111 0.269 0.891
Tl 0.098 0.202 0.030
Tl 0.422 0.293 0.978
Tl 0.381 0.550 0.888
Tl 0.150 0.548 0.994
Tl 0.319 0.449 0.109
N 0.173 0.946 0.263
N 0.765 0.061 0.243
N 0.570 0.326 0.229
N 0.281 0.935 0.233
N 0.872 0.554 0.276
N 0.881 0.571 0.224
N 0.769 0.064 0.190
N 0.761 0.059 0.297
N 0.516 0.278 0.268
Cs has 0 to 7 N at 3.11–3.69 Å; K has 0 or 2 N at 4.37–5.11 Å; Rb has 0 to 3 N at 2.98–3.36 Å; N–N contacts of 1.11–1.18 Å.
Volume 46.05 Å³/atom. Energy +6.8 meV/atom.
By those neighbours, the Cs polyhedra share corners, edges and faces with one another and form isolated groups and sheets; no two K share an anion; the Rb polyhedra share corners with one another and form isolated groups and chains; no two Tl share an anion. All the bonds between cations and anions together form isolated groups and sheets.

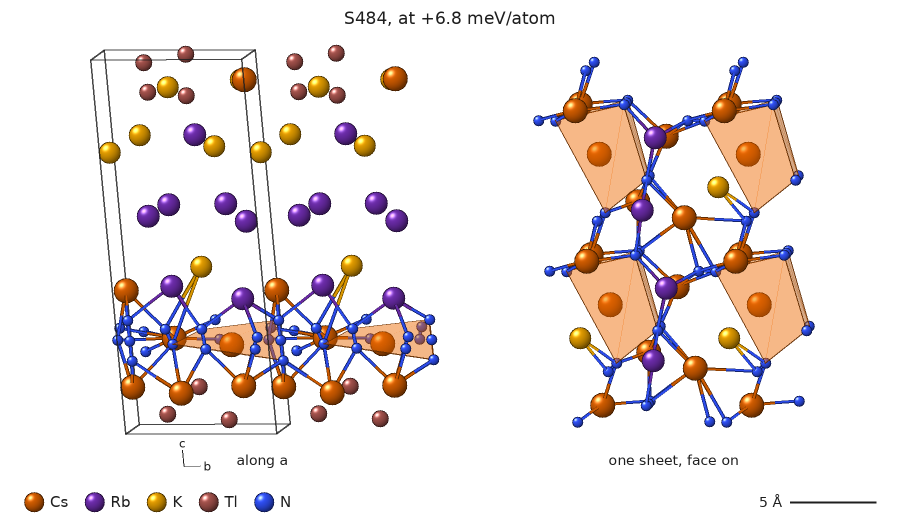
S484, at +6.8 meV/atom, seen along a (left) and as one sheet, face on (right), with its conventional cell outlined. Polyhedra are drawn round Cs where four to nine neighbours enclose it.

S492, with 36 atoms in the cell that was calculated:
P1; a 8.609, b 8.845, c 22.296, α 94.3, β 93.1, γ 90.5
Cs 0.056 0.224 0.228
Cs 0.756 0.834 0.953
Cs 0.755 0.436 0.100
Cs 0.511 0.052 0.135
Cs 0.050 0.834 0.117
Cs 0.466 0.638 0.237
Cs 0.496 0.058 0.365
K 0.514 0.721 0.771
K 0.262 0.904 0.936
K 0.934 0.053 0.758
K 0.405 0.222 0.774
K 0.358 0.569 0.442
K 0.737 0.314 0.918
Rb 0.182 0.162 0.557
Rb 0.164 0.685 0.618
Rb 0.684 0.395 0.620
Rb 0.677 0.893 0.566
Rb 0.860 0.461 0.423
Rb 0.968 0.945 0.353
Rb 0.026 0.558 0.801
Tl 0.421 0.646 0.039
Tl 0.136 0.248 0.890
Tl 0.047 0.186 0.023
Tl 0.388 0.289 0.997
Tl 0.389 0.528 0.900
Tl 0.089 0.531 0.981
Tl 0.223 0.432 0.109
N 0.234 0.936 0.273
N 0.703 0.918 0.250
N 0.678 0.325 0.226
N 0.275 0.943 0.224
N 0.920 0.590 0.274
N 0.962 0.645 0.235
N 0.809 0.942 0.221
N 0.723 0.286 0.273
N 0.772 0.246 0.320
Cs has 0 to 7 N at 3.07–3.77 Å (uncounted ones from 3.77); Rb has 0 to 5 N at 2.94–3.49 Å; N–N contacts of 1.11–1.18 Å.
Volume 46.96 Å³/atom. Energy +6.9 meV/atom.
By those neighbours, the Cs polyhedra share corners, edges and faces with one another and form isolated groups and sheets; no two K share an anion; the Rb polyhedra share corners with one another and form isolated groups; no two Tl share an anion. All the bonds between cations and anions together form isolated groups and sheets.

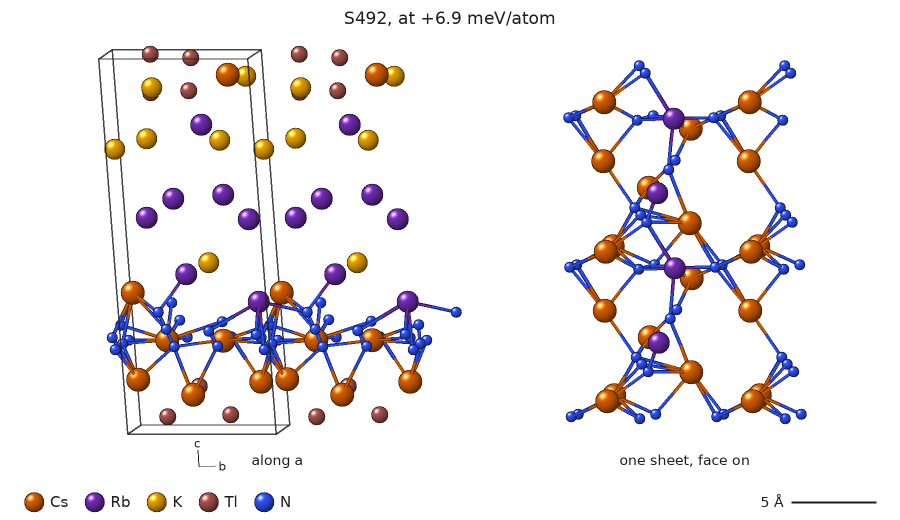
S492, at +6.9 meV/atom, seen along a (left) and as one sheet, face on (right), with its conventional cell outlined.

S1371, with 36 atoms in the cell that was calculated:
P1; a 9.282, b 9.437, c 22.086, α 91.0, β 95.9, γ 110.4
Cs 0.854 0.135 0.890
Cs 0.148 0.920 0.055
Cs 0.550 0.948 0.176
Cs 0.411 0.382 0.159
Cs 0.867 0.426 0.053
Cs 0.752 0.623 0.462
Cs 0.211 0.039 0.448
K 0.438 0.786 0.343
K 0.613 0.236 0.329
K 0.982 0.161 0.180
K 0.770 0.110 0.507
K 0.132 0.355 0.328
K 0.834 0.639 0.830
Rb 0.224 0.571 0.512
Rb 0.067 0.869 0.662
Rb 0.394 0.177 0.843
Rb 0.533 0.354 0.645
Rb 0.574 0.868 0.681
Rb 0.035 0.352 0.694
Rb 0.329 0.672 0.854
Tl 0.835 0.434 0.222
Tl 0.881 0.764 0.191
Tl 0.204 0.981 0.262
Tl 0.163 0.649 0.201
Tl 0.875 0.951 0.316
Tl 0.668 0.611 0.292
Tl 0.026 0.689 0.329
N 0.078 0.220 0.069
N 0.422 0.424 0.012
N 0.624 0.792 0.013
N 0.689 0.902 0.037
N 0.412 0.390 0.964
N 0.031 0.192 0.017
N 0.582 0.159 0.962
N 0.500 0.137 0.060
N 0.540 0.146 0.011
Cs has 0 to 5 N at 3.05–3.76 Å; K has 0 or 1 N at 2.70 Å; Rb has 0 to 3 N at 3.04–4.41 Å (uncounted ones from 3.87); N–N contacts of 1.10–1.18 Å.
Volume 50.03 Å³/atom. Energy +20.0 meV/atom.
By those neighbours, the Cs polyhedra share corners and edges with one another and form isolated groups and chains; no two K share an anion; the Rb polyhedra share corners with one another and form isolated groups; no two Tl share an anion. All the bonds between cations and anions together form isolated groups and chains.

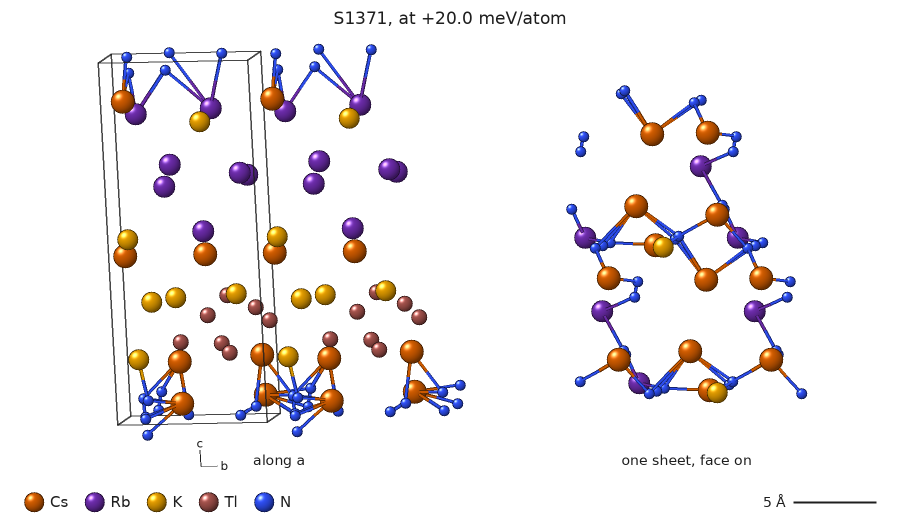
S1371, at +20.0 meV/atom, seen along a (left) and as one sheet, face on (right), with its conventional cell outlined.

S1386, with 36 atoms in the cell that was calculated:
P1; a 9.510, b 9.628, c 22.058, α 90.2, β 96.0, γ 111.9
Cs 0.883 0.104 0.892
Cs 0.181 0.939 0.063
Cs 0.589 0.981 0.179
Cs 0.443 0.470 0.141
Cs 0.878 0.409 0.050
Cs 0.777 0.617 0.457
Cs 0.211 0.028 0.443
K 0.424 0.759 0.334
K 0.524 0.262 0.316
K 0.054 0.218 0.193
K 0.277 0.571 0.517
K 0.747 0.086 0.492
K 0.011 0.338 0.352
Rb 0.098 0.829 0.653
Rb 0.414 0.118 0.833
Rb 0.871 0.612 0.829
Rb 0.560 0.335 0.640
Rb 0.615 0.853 0.676
Rb 0.054 0.304 0.678
Rb 0.359 0.614 0.836
Tl 0.824 0.435 0.218
Tl 0.888 0.769 0.182
Tl 0.211 0.966 0.247
Tl 0.155 0.643 0.194
Tl 0.905 0.957 0.308
Tl 0.684 0.631 0.286
Tl 0.030 0.695 0.319
N 0.108 0.236 0.071
N 0.420 0.363 0.997
N 0.611 0.790 0.035
N 0.696 0.862 0.007
N 0.392 0.306 0.952
N 0.052 0.193 0.022
N 0.610 0.136 0.950
N 0.537 0.107 0.050
N 0.572 0.120 0.000
Cs has 0 to 5 N at 3.08–3.83 Å (uncounted ones from 3.88); K has 0 or 1 N at 2.77 Å; Rb has 0 to 4 N at 2.99–4.75 Å (uncounted ones from 3.83); N–N contacts of 1.10–1.18 Å.
Volume 51.70 Å³/atom. Energy +20.2 meV/atom.
By those neighbours, the Cs polyhedra share corners and edges with one another and form isolated groups and sheets; no two K share an anion; the Rb polyhedra share corners with one another and form isolated groups; no two Tl share an anion. All the bonds between cations and anions together form isolated groups and sheets.

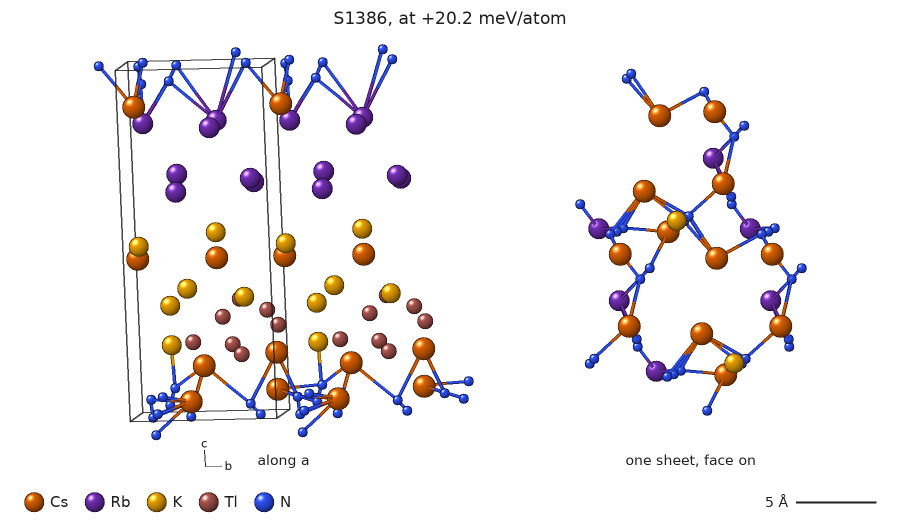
S1386, at +20.2 meV/atom, seen along a (left) and as one sheet, face on (right), with its conventional cell outlined.

S1401, with 36 atoms in the cell that was calculated:
P1; a 9.377, b 9.458, c 21.746, α 94.2, β 91.9, γ 109.5
Cs 0.871 0.132 0.101
Cs 0.100 0.814 0.943
Cs 0.046 0.425 0.818
Cs 0.607 0.567 0.834
Cs 0.545 0.182 0.947
Cs 0.371 0.221 0.535
Cs 0.959 0.771 0.549
K 0.220 0.565 0.655
K 0.748 0.399 0.671
K 0.824 0.001 0.834
K 0.436 0.745 0.484
K 0.886 0.204 0.514
K 0.645 0.879 0.670
Rb 0.149 0.901 0.340
Rb 0.844 0.599 0.159
Rb 0.372 0.150 0.170
Rb 0.653 0.449 0.359
Rb 0.128 0.393 0.330
Rb 0.679 0.957 0.316
Rb 0.352 0.653 0.160
Tl 0.556 0.148 0.775
Tl 0.220 0.097 0.809
Tl 0.007 0.787 0.740
Tl 0.348 0.826 0.799
Tl 0.032 0.106 0.680
Tl 0.366 0.309 0.706
Tl 0.297 0.962 0.671
N 0.860 0.961 0.964
N 0.618 0.636 0.986
N 0.123 0.328 0.000
N 0.167 0.394 0.961
N 0.671 0.667 0.033
N 0.790 0.043 0.961
N 0.843 0.427 0.039
N 0.855 0.484 0.934
N 0.851 0.456 0.987
Cs has 0 to 4 N at 3.03–3.63 Å; K has 0 or 2 N at 2.82–2.91 Å; Rb has 0 to 4 N at 2.98–4.78 Å (uncounted ones from 3.90); N–N contacts of 1.10–1.18 Å.
Volume 50.28 Å³/atom. Energy +20.4 meV/atom.
By those neighbours, the Cs polyhedra share corners and edges with one another and form isolated groups and chains; no two K share an anion; the Rb polyhedra share corners with one another and form isolated groups; no two Tl share an anion. All the bonds between cations and anions together form isolated groups and sheets.

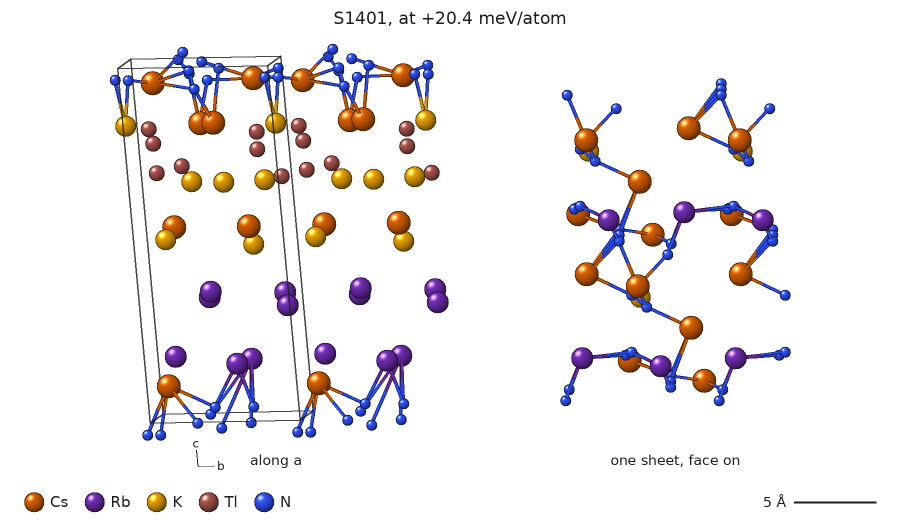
S1401, at +20.4 meV/atom, seen along a (left) and as one sheet, face on (right), with its conventional cell outlined.

The lowest state's formation energy from the elements is -0.042 eV per atom. It lies at +38.5 meV/atom against the lowest mixture of the competing phases that were tried. At 0 K in this potential, Cs7K6Rb7Tl7N9 is unstable against decomposition into CsN2, Cs8Tl11, K10Tl7, CsTl and Rb.
